# Growing a film: the amorphous limit and substrates: SiMo3H22, polymorph S41

The nominal charges in SiMo3H22 are Si +4, Mo +6 and H -1.

Five copies of S1, of 104 atoms each, were melted in the learned potential at 1600 K, which is superheated and no melting point, and held there for 8 ps. Each liquid was relaxed as it stood, and also cooled from 1200 to 320 K at 27.5 K/ps and then relaxed.

To melt it, the crystal was expanded and heated in steps. The slowest element's mean square displacement in each step, as the median of the five, and then in each held liquid over its second half:
```
1200 K  1.42 Å²
1600 K  7.76 Å²
in the liquids: 8.6 10.3 11.4 7.9 5.3 Å²
```

Energies in meV/atom at 0 K. Strongest Bragg peak (S1 has 0.40; above 0.5 not counted as a glass, a test that a recrystallised sample would pass here). Share of the nominal anions bonded to another one.
```
melt  quench   E - E(S1)  V/V(S1)  Bragg peak  paired anions
   1  at once     +163.8     1.13        0.15           0.70
   2  at once     +155.6     1.13        0.14           0.73
   3  at once     +133.0     1.11        0.11           0.75  not fully relaxed
   4  at once     +150.5     1.12        0.10           0.73
   5  at once     +152.6     1.20        0.15           0.75
   1  cooled      +148.8     1.11        0.11           0.70
   2  cooled      +156.1     1.14        0.15           0.73
   3  cooled      +137.9     1.17        0.09           0.73
   4  cooled      +141.5     1.17        0.13           0.70
   5  cooled      +144.8     1.14        0.11           0.70
at once: 5 glasses, lowest +133.0, mean +151.1, standard deviation 11.3
cooled: 5 glasses, lowest +137.9, mean +145.8, standard deviation 7.0
```

The samples are small and were cooled in picoseconds, so a real amorphous film would lie lower, and the limit is an upper bound. The standard deviation is between melts, and leaves out the error of the potential. Only lattices were compared, with nothing calculated of the interface or of reactions at it. Matches in large cells often arise by chance. The potential's own check rates its energies of these glasses as unusually uncertain.

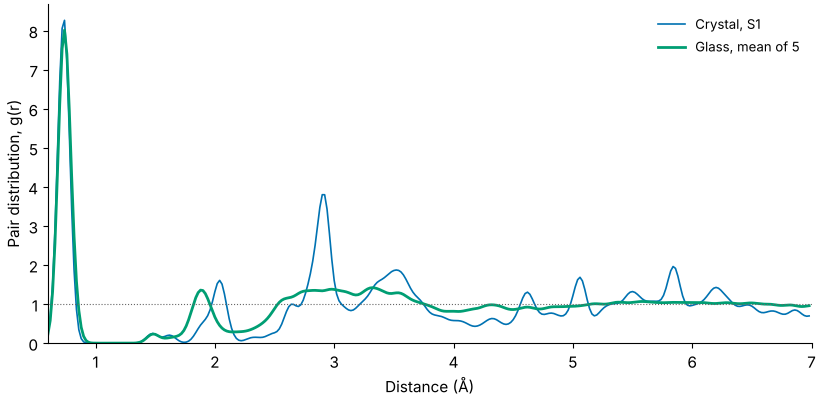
The pair distribution of all atoms in S1 and in the cooled glasses, broadened by 0.05 Å.

Each close polymorph's matches follow. Planes are indexed in the conventional cell on the first line, and a positive strain stretches the film.

```
S41: P1, a b c 4.061 4.061 39.666, angles 92.5 92.8 90.0, from DFT
substrate  face        film plane  cells, film:substrate  area (Å²)  film's strains (%)
Ge         (0 0 1)     (0 0 1)                       1:1       16.0  -1.55 -1.56
GaAs       (0 0 1)     (0 0 1)                       1:1       16.0  -1.63 -1.64
KTaO3      (0 0 1)     (0 0 1)                       1:1       15.9  -1.95 -1.96
LiF        (0 0 1)     (0 0 1)                       1:2       15.8  -2.07 -2.08
InP        (0 0 1)     (0 0 1)                       1:1       17.3  +2.50 +2.48
MgAl2O4    (0 0 1)     (0 0 1)                       2:1       32.5  -0.71 -0.72
substrates that match: 6 of 29
```

```
S5: P1, a b c 2.933 5.045 39.322, angles 87.9 89.6 90.0, from DFT
substrate  face        film plane  cells, film:substrate  area (Å²)  film's strains (%)
Au         (1 1 1)     (0 0 1)                       1:2       14.6  -0.38 -1.07
MgO        (1 1 1)     (0 0 1)                       1:2       15.2  +1.64 +0.95
MgAl2O4    (1 1 1)     (0 0 1)                       2:1       28.2  -2.11 -2.78
TiO2       (1 1 0)     (0 1 0)                       1:6      114.8  +0.69 -1.16
substrates that match: 4 of 29
```

```
S2: P1, a b c 2.952 5.033 39.684, angles 90.6 90.9 90.0, from DFT
substrate  face        film plane  cells, film:substrate  area (Å²)  film's strains (%)
Au         (1 1 1)     (0 0 1)                       1:2       14.6  -0.16 -1.72
MgO        (1 1 1)     (0 0 1)                       1:2       15.2  +1.87 +0.29
TiO2       (1 1 0)     (0 1 0)                       1:6      114.8  +0.28 -2.29
MgF2       (1 1 0)     (0 1 -1)                      1:6      118.1  +2.78 -2.52
substrates that match: 4 of 29
```

```
S4: P1, a b c 2.931 5.047 38.253, angles 90.2 92.0 90.0, from DFT
substrate  face        film plane  cells, film:substrate  area (Å²)  film's strains (%)
Au         (1 1 1)     (0 0 1)                       1:2       14.6  -0.43 -1.01
MgO        (1 1 1)     (0 0 1)                       1:2       15.2  +1.60 +1.00
MgAl2O4    (1 1 1)     (0 0 1)                       2:1       28.2  -2.15 -2.72
TiO2       (1 1 0)     (0 1 -2)                      1:6      114.8  +1.62 -2.45
substrates that match: 4 of 29
```

```
S1: P1, a b c 2.943 5.048 37.220, angles 86.6 89.8 90.0, from DFT
substrate  face        film plane  cells, film:substrate  area (Å²)  film's strains (%)
Au         (1 1 1)     (0 0 1)                       1:2       14.6  -0.45 -1.41
MgO        (1 1 1)     (0 0 1)                       1:2       15.2  +1.58 +0.60
TiO2       (1 1 0)     (0 1 -2)                      1:6      114.8  +0.31 -0.68
MgF2       (1 1 0)     (0 1 -2)                      1:6      118.1  +2.97 -0.40
substrates that match: 4 of 29
```

```
S3: P1, a b c 2.930 5.051 37.369, angles 90.0 90.7 90.0, from DFT
substrate  face        film plane  cells, film:substrate  area (Å²)  film's strains (%)
Au         (1 1 1)     (0 0 1)                       1:2       14.6  -0.50 -0.97
MgO        (1 1 1)     (0 0 1)                       1:2       15.2  +1.52 +1.04
MgAl2O4    (1 1 1)     (0 0 1)                       2:1       28.2  -2.22 -2.68
TiO2       (1 1 0)     (0 1 2)                       1:6      114.8  +1.20 -0.01
substrates that match: 4 of 29
```

```
S8: P1, a b c 2.934 5.053 40.609, angles 90.8 91.5 90.0, from DFT
substrate  face        film plane  cells, film:substrate  area (Å²)  film's strains (%)
Au         (1 1 1)     (0 0 1)                       1:2       14.6  -0.55 -1.10
MgO        (1 1 1)     (0 0 1)                       1:2       15.2  +1.47 +0.91
MgAl2O4    (1 1 1)     (0 0 1)                       2:1       28.2  -2.27 -2.81
substrates that match: 3 of 29
```

```
S7: P1, a b c 2.930 5.054 37.643, angles 92.0 91.2 90.0, from DFT
substrate  face        film plane  cells, film:substrate  area (Å²)  film's strains (%)
Au         (1 1 1)     (0 0 1)                       1:2       14.6  -0.57 -0.98
MgO        (1 1 1)     (0 0 1)                       1:2       15.2  +1.45 +1.04
MgAl2O4    (1 1 1)     (0 0 1)                       2:1       28.2  -2.29 -2.69
TiO2       (1 1 0)     (0 1 2)                       1:6      114.8  +1.20 -1.52
substrates that match: 4 of 29
```

```
S6: P1, a b c 2.975 5.064 37.378, angles 93.4 92.2 90.0, from DFT
substrate  face        film plane  cells, film:substrate  area (Å²)  film's strains (%)
Au         (1 1 1)     (0 0 1)                       1:2       14.6  -0.77 -2.47
MgO        (1 1 1)     (0 0 1)                       1:2       15.2  +1.25 -0.49
TiO2       (1 1 0)     (0 1 2)                       1:6      114.8  +0.94 -2.69
MgF2       (1 1 0)     (0 1 2)                       1:6      118.1  +2.84 -1.68
substrates that match: 4 of 29
```

Those substrates' conventional cells, in Å, as relaxed in r²SCAN+rVV10:
```
Ge       Fd-3m     5.654 5.654 5.654
GaAs     F-43m     5.649 5.649 5.649
KTaO3    Pm-3m     3.982 3.982 3.982
LiF      Fm-3m     3.977 3.977 3.977
InP      F-43m     5.887 5.887 5.887
MgAl2O4  Fd-3m     8.064 8.064 8.064
Au       Fm-3m     4.103 4.103 4.103
MgO      Fm-3m     4.187 4.187 4.187
TiO2     P4_2/mnm  4.583 4.583 2.951
MgF2     P4_2/mnm  4.595 4.595 3.030
```
